# The orderings of YbUCr2Se6 on framework F1

The nominal charges in YbUCr2Se6 are Yb +3, U +3, Cr +3 and Se -2. This lists ways in which its elements can be arranged on one framework, each relaxed, atoms and cell together. These energies come from the open learned potential PET-OMat (pet-omat-s v1.0.0), an open potential that learned PBE, not from DFT, and are for static structures at zero pressure.

Framework F1 was taken from state S1. In its cell of 60 atoms, Yb and U share sites, which gives 924 arrangements. With the shared sites taken as alike it has space group Pnma, and 24 symmetry operations map the cell on itself. Symmetry leaves 90 distinct ones, and all were relaxed.

The mean cell, in Å and degrees: a 7.204, b 9.414, c 19.238, α 90.0, β 90.0, γ 90.0
Its other atoms, in fractional coordinates:
Cr 0.500 0.250 0.083
Cr 0.999 0.750 0.250
Cr 0.999 0.250 0.250
Cr 0.500 0.750 0.083
Cr 0.499 0.250 0.750
Cr 0.000 0.750 0.917
Cr 0.000 0.250 0.917
Cr 0.499 0.750 0.750
Cr 0.501 0.250 0.416
Cr 0.000 0.750 0.584
Cr 0.000 0.250 0.584
Cr 0.501 0.750 0.416
Se 0.821 0.191 0.028
Se 0.320 0.809 0.305
Se 0.320 0.191 0.305
Se 0.678 0.308 0.195
Se 0.678 0.692 0.195
Se 0.178 0.308 0.138
Se 0.178 0.692 0.138
Se 0.821 0.809 0.028
Se 0.463 0.000 0.132
Se 0.536 0.500 0.035
Se 0.964 0.000 0.201
Se 0.033 0.500 0.298
Se 0.820 0.190 0.695
Se 0.321 0.808 0.972
Se 0.321 0.192 0.972
Se 0.679 0.309 0.862
Se 0.679 0.691 0.862
Se 0.177 0.308 0.805
Se 0.178 0.692 0.805
Se 0.820 0.809 0.695
Se 0.465 0.000 0.799
Se 0.534 0.500 0.702
Se 0.963 0.000 0.868
Se 0.035 0.500 0.965
Se 0.823 0.191 0.361
Se 0.322 0.809 0.639
Se 0.322 0.191 0.639
Se 0.679 0.309 0.528
Se 0.679 0.691 0.528
Se 0.180 0.309 0.472
Se 0.180 0.691 0.472
Se 0.823 0.809 0.361
Se 0.465 0.000 0.464
Se 0.536 0.500 0.368
Se 0.965 0.000 0.535
Se 0.035 0.500 0.632
The shared sites:
1 0.621 0.000 0.270
2 0.121 0.000 0.730
3 0.880 0.500 0.436
4 0.120 0.000 0.398
5 0.620 0.000 0.602
6 0.380 0.500 0.565
7 0.879 0.500 0.103
8 0.120 0.000 0.063
9 0.378 0.500 0.231
10 0.879 0.500 0.769
11 0.619 0.000 0.937
12 0.379 0.500 0.897

Each line gives the elements on the shared sites in that order, the space group before relaxing if it isn't P1, the number of arrangements that symmetry makes the same as this one, the relaxed volume in Å³/atom, and the energy in meV per atom above the lowest state of YbUCr2Se6 that the search found. 

Yb U Yb U U Yb U Yb Yb U Yb U, P21/m, ×6, 21.77, +3.2
Yb U Yb U Yb U U Yb Yb U U Yb, P21/m, ×6, 21.74, +4.7
Yb U U Yb Yb U Yb U Yb U U Yb, P21/m, ×6, 21.73, +2.9
Yb Yb U U Yb Yb Yb U Yb U U U, P21/m, ×6, 21.74, +2.5
Yb Yb Yb U Yb U U Yb U U Yb U, Pm, ×12, 21.74, +4.4
U U Yb Yb Yb U Yb U Yb U Yb U, Pm, ×12, 21.76, +3.8
Yb U Yb U Yb U Yb Yb U U Yb U, Pm, ×12, 21.73, +3.8
Yb Yb Yb Yb Yb U U Yb U U U U, Pm, ×12, 21.74, +3.5
Yb U Yb U Yb Yb Yb U Yb U U U, Pm, ×12, 21.75, +2.3
Yb Yb Yb Yb U U U U Yb U U Yb, Pm, ×12, 21.75, +2.9
Yb U Yb U Yb U U U Yb U Yb Yb, Pm, ×12, 21.77, +4.6
Yb U Yb U U U Yb U Yb U Yb Yb, Pm, ×12, 21.75, +3.3
Yb U Yb U Yb U Yb U U Yb Yb U, Pmn21, ×2, 21.74, +4.7
Yb U Yb Yb U U Yb U Yb U U Yb, Pm, ×12, 21.72, +1.7
Yb Yb Yb U Yb Yb U U Yb U U U, Pm, ×12, 21.73, +2.0
Yb U Yb Yb Yb U U U Yb U U Yb, Pm, ×12, 21.74, +2.9
Yb Yb Yb U U U U U Yb U Yb Yb, P21/m, ×6, 21.77, +4.7
Yb U Yb Yb Yb U Yb U U U Yb U, Pm, ×12, 21.75, +3.5
Yb U Yb Yb Yb Yb U U U U U Yb, Pm, ×12, 21.73, +1.4
Yb U Yb U U Yb Yb U U U Yb Yb, Pm, ×12, 21.75, +3.9
Yb Yb Yb Yb Yb U U U U U Yb U, Pm, ×12, 21.74, +3.5
Yb U Yb U Yb Yb U U U U Yb Yb, Pm, ×12, 21.76, +3.2
Yb U Yb Yb U U U U U Yb Yb Yb, Pmn21, ×6, 21.73, +2.6
Yb U Yb Yb Yb U U U Yb U Yb U, Pm, ×12, 21.74, +3.1
Yb U Yb Yb U U Yb U Yb U Yb U, Pm, ×12, 21.72, +1.1
Yb Yb Yb U Yb U Yb U Yb U U U, Pm, ×12, 21.74, +2.8
Yb U Yb U U Yb U U Yb U Yb Yb, Pm, ×12, 21.78, +3.8
Yb Yb Yb Yb U U U U Yb U Yb U, Pm, ×6, 21.75, +3.4
Yb Yb Yb Yb U Yb U U U U Yb U, Pm, ×12, 21.72, +2.3
Yb U Yb U Yb U Yb U U U Yb Yb, Pm, ×12, 21.75, +4.7
Yb Yb Yb Yb U U Yb U U U U Yb, Pm, ×12, 21.75, +3.6
Yb Yb Yb Yb Yb U U U U U U Yb, Pm, ×12, 21.75, +2.7
Yb Yb Yb U Yb U U U U U Yb Yb, Pm, ×12, 21.76, +3.8
Yb U Yb Yb U Yb Yb U U U Yb U, Pm, ×12, 21.72, +1.9
Yb U Yb Yb Yb Yb U U U U Yb U, Pm, ×12, 21.71, +1.4
Yb Yb Yb U U U Yb U U U Yb Yb, Pm, ×12, 21.75, +4.8
Yb U Yb Yb Yb U Yb U U U U Yb, Pm, ×12, 21.75, +3.6
Yb Yb Yb U U U U Yb Yb U Yb U, Pm, ×12, 21.76, +4.5
Yb U Yb Yb Yb U U Yb Yb U U U, Pm, ×6, 21.72, +3.0
Yb U Yb U Yb U U Yb Yb U Yb U, Pm, ×12, 21.75, +4.1
Yb U U U Yb Yb U U Yb U Yb Yb, P21/m, ×2, 21.78, +4.4
U U Yb U Yb Yb Yb U U U Yb Yb, Pm, ×12, 21.77, +3.7
Yb Yb U Yb Yb U U U Yb U Yb U, Pm, ×12, 21.75, +4.2
Yb Yb U Yb Yb U Yb U U U U Yb, Pmc21, ×6, 21.75, +3.9
U U Yb U Yb U Yb U Yb U Yb Yb, Pm, ×12, 21.77, +4.3
Yb U Yb U Yb Yb U Yb U U Yb U, Pm, ×12, 21.74, +3.2
Yb Yb Yb U U Yb U Yb U U Yb U, Pmc21, ×6, 21.75, +3.8
Yb U Yb Yb U U U Yb U U Yb Yb, Pmc21, ×6, 21.74, +3.2
Yb Yb Yb U Yb U U Yb U U U Yb, Pmc21, ×6, 21.74, +4.0
Yb U Yb U Yb Yb Yb U U U Yb U, Pm, ×12, 21.74, +3.3
Yb Yb Yb Yb U U U U U U Yb Yb, Pm, ×12, 21.76, +3.8
Yb Yb Yb Yb Yb Yb U U U U U U, Pmc21, ×6, 21.69, 0.0
Yb Yb Yb U Yb U Yb U U U U Yb, Pm, ×12, 21.75, +3.9
Yb U Yb Yb U U Yb U U U Yb Yb, Pm, ×12, 21.75, +3.4
Yb Yb Yb U Yb Yb U U U U Yb U, Pm, ×12, 21.73, +2.4
Yb U Yb Yb Yb U U U U U Yb Yb, Pm, ×12, 21.75, +3.7
Yb U Yb Yb U Yb U U U Yb Yb U, Pm, ×12, 21.72, +2.6
Yb U Yb Yb Yb U Yb U Yb U U U, Pm, ×12, 21.71, +1.4
Yb Yb Yb U Yb U U U Yb U Yb U, Pm, ×12, 21.76, +4.4
Yb Yb Yb Yb Yb U U U Yb U U U, Pm, ×12, 21.74, +2.3
Yb U Yb U Yb Yb U U Yb U U Yb, Pm, ×12, 21.76, +3.3
Yb U Yb U Yb U Yb U Yb U Yb U, Pm, ×12, 21.74, +3.4
Yb Yb U Yb Yb U U U U U Yb Yb, Pm, ×12, 21.76, +4.0
U U Yb U Yb Yb Yb U Yb U Yb U, Pm, ×12, 21.75, +3.3
Yb U Yb U Yb U U Yb U U Yb Yb, Pm, ×12, 21.74, +4.0
Yb U Yb Yb Yb U U Yb U U U Yb, Pm, ×12, 21.74, +4.0
Yb U Yb Yb U Yb U Yb U U Yb U, Pm, ×12, 21.72, +2.2
U U Yb Yb Yb U U U Yb U Yb Yb, P21/m, ×6, 21.77, +4.7
Yb Yb Yb U Yb U U Yb Yb U U U, Pm, ×12, 21.74, +4.1
Yb U Yb U Yb U Yb Yb Yb U U U, Pm, ×12, 21.73, +2.9
U Yb Yb U Yb U Yb U Yb U Yb U, Pmn21, ×6, 21.75, +3.8
Yb U Yb Yb Yb U U Yb U U Yb U, Pm, ×12, 21.74, +3.8
Yb U Yb U U Yb U Yb U U Yb Yb, Pm, ×12, 21.74, +3.2
Yb U Yb U U U U Yb Yb U Yb Yb, Pm, ×12, 21.75, +3.5
U Yb Yb Yb Yb U U U U U Yb Yb, Pmc21, ×6, 21.77, +3.8
Yb U U Yb Yb U U U Yb U Yb Yb, Pm, ×12, 21.76, +4.0
U U Yb Yb Yb U Yb U U U Yb Yb, Pmn21, ×6, 21.77, +4.8
Yb U Yb Yb U U U U Yb Yb U Yb, Pm, ×6, 21.74, +2.3
Yb Yb Yb U Yb Yb U U U U U Yb, P21/m, ×6, 21.73, +1.6
Yb U Yb Yb U Yb U U U U Yb Yb, P21/m, ×6, 21.73, +2.2
Yb Yb Yb U Yb U Yb U U U Yb U, Pm, ×12, 21.74, +4.3
Yb Yb Yb Yb Yb U Yb U U U U U, Pm, ×12, 21.75, +2.6
Yb Yb U Yb Yb U U Yb U U Yb U, Pmc21, ×2, 21.75, +4.9
Yb U Yb U Yb Yb Yb U U U U Yb, Pm, ×12, 21.76, +3.7
Yb U Yb U Yb U Yb U Yb U U Yb, Pm, ×12, 21.74, +4.0
Yb U Yb U Yb Yb U U Yb U Yb U, Pm, ×12, 21.76, +3.3
Yb U Yb Yb U U U U Yb U Yb Yb, Pm, ×12, 21.75, +2.8
Yb Yb Yb U Yb U U U Yb U U Yb, Pm, ×12, 21.75, +3.7
Yb U Yb Yb Yb Yb U U Yb U U U, P21/m, ×6, 21.71, +0.7
Yb Yb Yb U U Yb U U Yb U Yb U, Pm, ×12, 21.76, +3.9

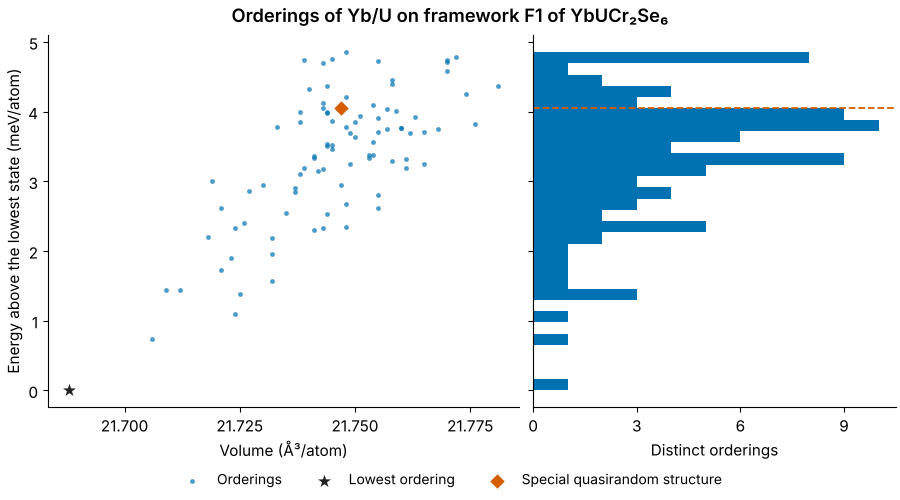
The 90 distinct orderings of Yb/U in the 60-atom cell of framework F1 lie from 0.0 to +4.9 meV/atom once relaxed. The special quasirandom structure lies at +4.1. The mean over all arrangements is +3.3.
